# The search for the structures of Lu3B8Sb5O24

The nominal charges in Lu3B8Sb5O24 are Lu +3, B +3, Sb +3 and O -2. A search relaxed 31050 starts, in cells of up to 40 atoms, and found 3042 distinct states, numbered from the lowest. These energies come from a learned interatomic potential, not from DFT, and are for static structures at zero pressure. They are in meV per atom above the lowest state. A structure is given by its space group, its conventional cell in Å and degrees, and one atom of each site, with its Wyckoff position and fractional coordinates. Wave vectors and meshes refer to the primitive cell that was calculated, which isn't always the one printed. An atom's neighbours are those within 1.2 times the distance of its nearest, with each distance scaled by the two atoms' covalent radii, and any within the sum of those radii.

## The course of the search

Of the states, 4 lie within 5 meV/atom of the lowest, 29 within 10, 325 within 25, 1048 within 50 and 2185 within 100. After the first search, 3 more lineages each began from starts of their own, and then all were merged. Before the merger the first search ended at +4.5 meV/atom, and the others at +4.5, +12.4 and +13.7. No start reached the lowest state directly: it came from changing or reordering another, so a lower state may well exist. Within 50 meV/atom of it, starts reached 1046 states, 662 of them only once and 133 twice. By the Chao1 estimate about 1633 more in that range were missed.

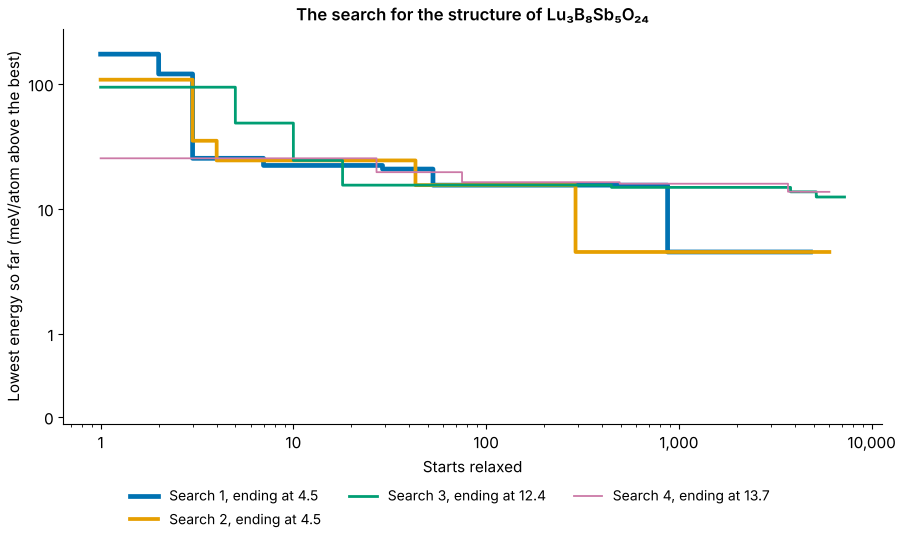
The lowest energy against the number of starts in 4 independent searches, which ended at 4.5, 4.5, 12.4 and 13.7 meV/atom above the lowest state. They were then merged, and 6,930 more starts, not shown, lowered it by 4.5 meV/atom. The energy axis is linear up to 1 meV/atom and logarithmic above.

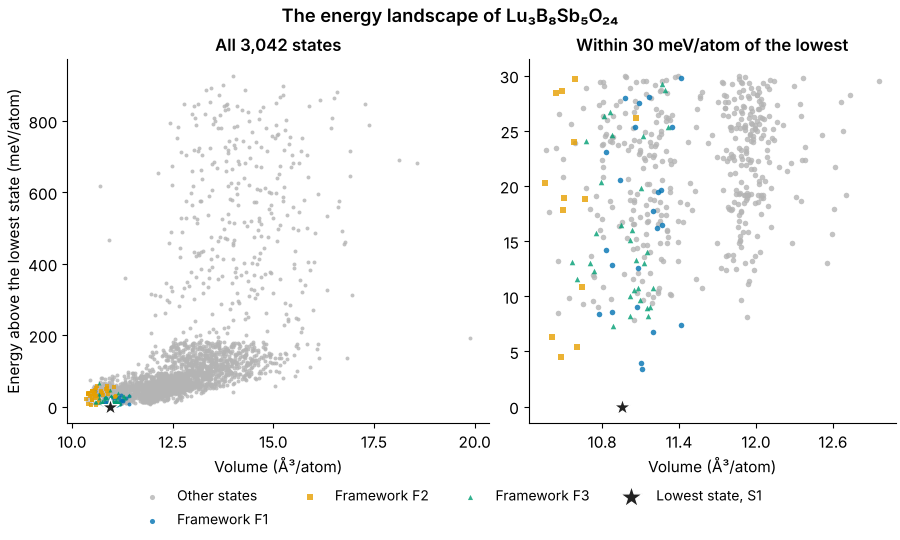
The energy and volume of the 3,042 states that the search relaxed fully, of which 480 lie within 30 meV/atom of the lowest. The lowest, S1, has space group P1 and 10.95 Å³/atom. Only the lower starts were followed to the end, so high states are under-counted. A framework's colour marks any state that loosely matches its geometry, in a cell of any size.

## The low-lying structures

S1, with 40 atoms in the cell that was calculated:
P1; a 6.288, b 6.379, c 11.077, α 84.4, β 89.7, γ 82.2
Lu 0.247 0.805 0.141
Lu 0.028 0.140 0.886
Lu 0.766 0.282 0.153
B 0.522 0.134 0.946
B 0.703 0.812 0.086
B 0.377 0.803 0.596
B 0.223 0.784 0.390
B 0.021 0.647 0.958
B 0.231 0.307 0.073
B 0.061 0.127 0.627
B 0.912 0.130 0.409
Sb 0.492 0.700 0.866
Sb 0.606 0.123 0.652
Sb 0.704 0.808 0.351
Sb 0.024 0.598 0.680
Sb 0.290 0.309 0.346
O 0.202 0.788 0.932
O 0.615 0.622 0.131
O 0.263 0.015 0.594
O 0.690 0.118 0.373
O 0.500 0.022 0.824
O 0.800 0.908 0.184
O 0.322 0.671 0.712
O 0.326 0.684 0.500
O 0.181 0.623 0.310
O 0.011 0.905 0.412
O 0.509 0.955 0.037
O 0.848 0.806 0.982
O 0.711 0.230 0.954
O 0.094 0.137 0.086
O 0.118 0.289 0.702
O 0.362 0.920 0.315
O 0.981 0.530 0.857
O 0.387 0.299 0.173
O 0.919 0.005 0.715
O 0.993 0.267 0.310
O 0.925 0.217 0.525
O 0.604 0.832 0.607
O 0.084 0.512 0.070
O 0.332 0.289 0.952
Lu has 7 O at 2.15–2.62 Å (uncounted ones from 2.68); B has 4 O at 1.42–1.60 Å; Sb has 3 or 4 O at 1.96–2.23 Å.
Volume 10.95 Å³/atom. Energy 0.0 meV/atom.
By those neighbours, the Lu polyhedra share corners and edges with one another and form chains; the B polyhedra share corners with one another and form isolated groups and chains; the Sb polyhedra share corners with one another and form isolated groups. All the bonds between cations and anions together form a three-dimensional network.

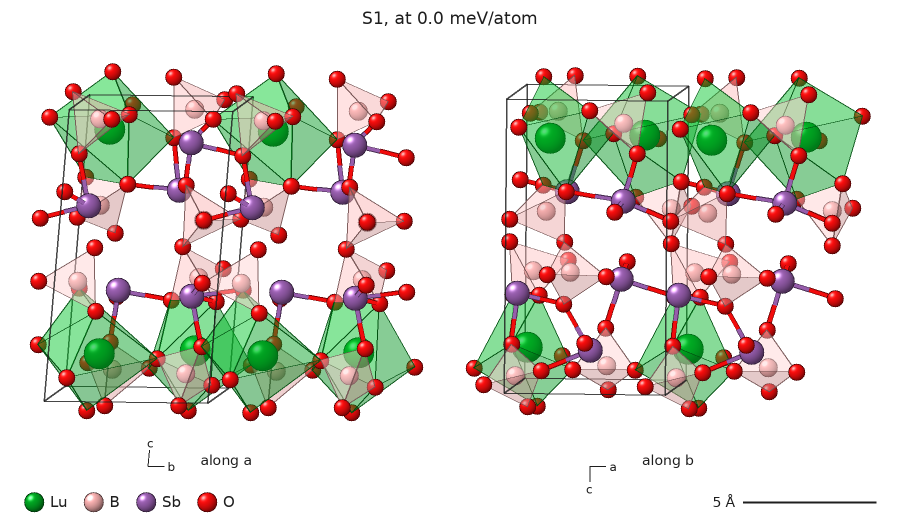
S1, at 0.0 meV/atom, seen along a (left) and along b (right), with its conventional cell outlined. Polyhedra are drawn round Lu and B.

S2, with 40 atoms in the cell that was calculated:
P1; a 6.329, b 6.359, c 11.184, α 90.6, β 94.8, γ 97.7
Lu 0.206 0.272 0.144
Lu 0.868 0.043 0.888
Lu 0.725 0.789 0.155
B 0.874 0.535 0.952
B 0.197 0.717 0.091
B 0.199 0.392 0.599
B 0.220 0.245 0.393
B 0.365 0.030 0.966
B 0.704 0.248 0.078
B 0.833 0.119 0.609
B 0.875 0.937 0.410
Sb 0.308 0.493 0.868
Sb 0.899 0.642 0.673
Sb 0.195 0.721 0.353
Sb 0.377 0.012 0.692
Sb 0.697 0.313 0.347
O 0.225 0.212 0.941
O 0.387 0.631 0.139
O 0.973 0.296 0.590
O 0.886 0.715 0.379
O 0.983 0.496 0.832
O 0.093 0.810 0.189
O 0.311 0.315 0.714
O 0.317 0.347 0.502
O 0.382 0.204 0.311
O 0.099 0.035 0.413
O 0.056 0.524 0.041
O 0.209 0.859 0.991
O 0.782 0.726 0.958
O 0.876 0.113 0.089
O 0.716 0.123 0.706
O 0.084 0.383 0.319
O 0.483 0.995 0.864
O 0.708 0.405 0.177
O 0.050 0.914 0.747
O 0.739 0.015 0.312
O 0.785 0.956 0.526
O 0.185 0.615 0.622
O 0.500 0.097 0.076
O 0.716 0.348 0.960
Lu has 6 or 7 O at 2.17–2.46 Å; B has 3 or 4 O at 1.37–1.60 Å; Sb has 3 or 4 O at 1.97–2.28 Å.
Volume 11.11 Å³/atom. Energy +3.4 meV/atom.
By those neighbours, the Lu polyhedra share corners and edges with one another and form chains; the B polyhedra share corners with one another and form isolated groups and chains; the Sb polyhedra share corners with one another and form isolated groups and chains. All the bonds between cations and anions together form a three-dimensional network.

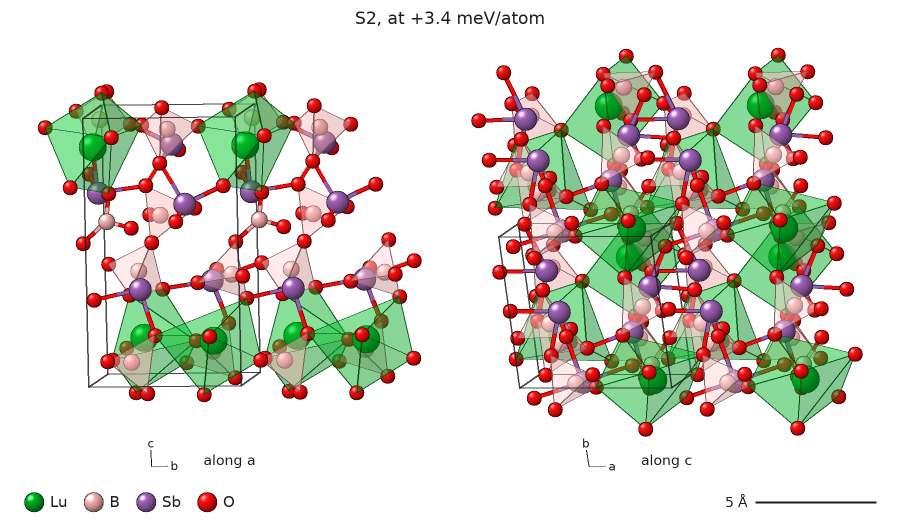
S2, at +3.4 meV/atom, seen along a (left) and along c (right), with its conventional cell outlined. Polyhedra are drawn round Lu and B where four to nine neighbours enclose it.

S3, with 40 atoms in the cell that was calculated:
P1; a 6.338, b 6.344, c 11.129, α 89.1, β 86.8, γ 83.9
Lu 0.222 0.739 0.853
Lu 0.907 0.920 0.140
Lu 0.722 0.192 0.881
B 0.930 0.429 0.041
B 0.249 0.286 0.886
B 0.156 0.643 0.396
B 0.183 0.793 0.602
B 0.393 0.979 0.057
B 0.714 0.748 0.943
B 0.815 0.921 0.386
B 0.845 0.093 0.581
Sb 0.296 0.527 0.146
Sb 0.848 0.383 0.378
Sb 0.196 0.324 0.645
Sb 0.364 0.016 0.334
Sb 0.651 0.766 0.669
O 0.244 0.813 0.051
O 0.397 0.395 0.808
O 0.930 0.714 0.415
O 0.880 0.319 0.560
O 0.973 0.549 0.150
O 0.078 0.224 0.808
O 0.245 0.747 0.286
O 0.281 0.684 0.495
O 0.346 0.864 0.677
O 0.056 0.986 0.577
O 0.147 0.445 0.972
O 0.377 0.113 0.945
O 0.886 0.217 0.057
O 0.900 0.860 0.919
O 0.664 0.885 0.295
O 0.076 0.634 0.684
O 0.339 0.107 0.163
O 0.759 0.523 0.969
O 0.959 0.070 0.326
O 0.731 0.058 0.697
O 0.709 0.018 0.492
O 0.156 0.420 0.363
O 0.573 0.770 0.846
O 0.609 0.870 0.052
Lu has 7 O at 2.08–2.50 Å; B has 4 O at 1.41–1.55 Å; Sb has 3 or 4 O at 1.96–2.36 Å.
Volume 11.11 Å³/atom. Energy +4.0 meV/atom.
By those neighbours, the Lu polyhedra share corners and edges with one another and form chains; the B polyhedra share corners with one another and form isolated groups and chains; the Sb polyhedra share corners with one another and form isolated groups. All the bonds between cations and anions together form a three-dimensional network.

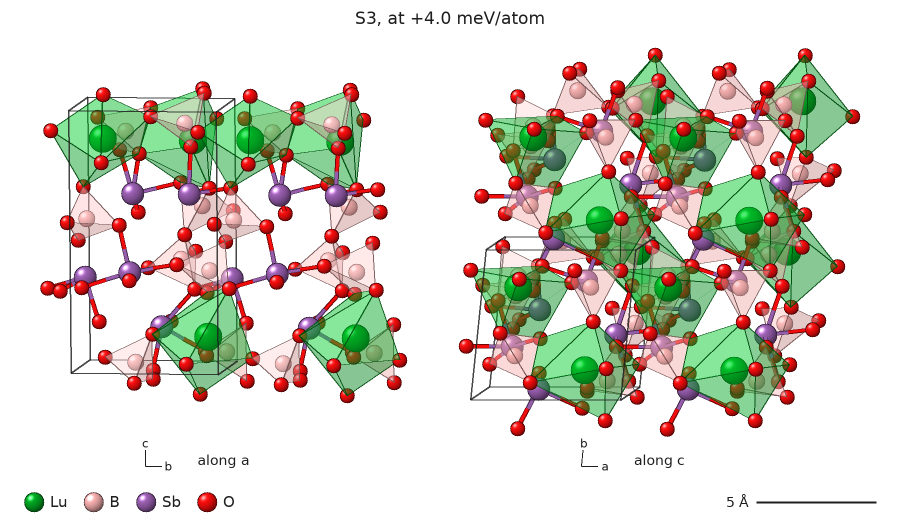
S3, at +4.0 meV/atom, seen along a (left) and along c (right), with its conventional cell outlined. Polyhedra are drawn round Lu and B.

S4, with 40 atoms in the cell that was calculated:
P1; a 6.414, b 6.518, c 10.174, α 89.3, β 88.4, γ 80.5
Lu 0.222 0.998 0.139
Lu 0.004 0.294 0.863
Lu 0.715 0.492 0.145
B 0.495 0.296 0.937
B 0.678 0.988 0.075
B 0.520 0.739 0.570
B 0.267 0.982 0.422
B 0.998 0.815 0.934
B 0.191 0.497 0.066
B 0.025 0.236 0.576
B 0.771 0.482 0.424
Sb 0.488 0.828 0.841
Sb 0.569 0.204 0.630
Sb 0.807 0.937 0.357
Sb 0.054 0.692 0.640
Sb 0.306 0.438 0.358
O 0.169 0.954 0.904
O 0.573 0.814 0.117
O 0.607 0.895 0.650
O 0.619 0.395 0.345
O 0.475 0.164 0.815
O 0.817 0.049 0.177
O 0.365 0.678 0.675
O 0.343 0.132 0.325
O 0.436 0.810 0.447
O 0.192 0.065 0.548
O 0.495 0.152 0.048
O 0.806 0.961 0.952
O 0.681 0.395 0.934
O 0.054 0.335 0.090
O 0.115 0.386 0.658
O 0.118 0.895 0.338
O 0.976 0.670 0.828
O 0.342 0.506 0.171
O 0.869 0.168 0.677
O 0.852 0.628 0.327
O 0.938 0.312 0.453
O 0.690 0.569 0.550
O 0.056 0.704 0.057
O 0.300 0.445 0.940
Lu has 6 to 8 O at 2.17–2.58 Å; B has 4 O at 1.42–1.56 Å; Sb has 3 or 4 O at 1.96–2.19 Å.
Volume 10.48 Å³/atom. Energy +4.5 meV/atom.
By those neighbours, the Lu polyhedra share corners and edges with one another and form chains; the B polyhedra share corners with one another and form chains; the Sb polyhedra share corners and edges with one another and form isolated groups. All the bonds between cations and anions together form a three-dimensional network.

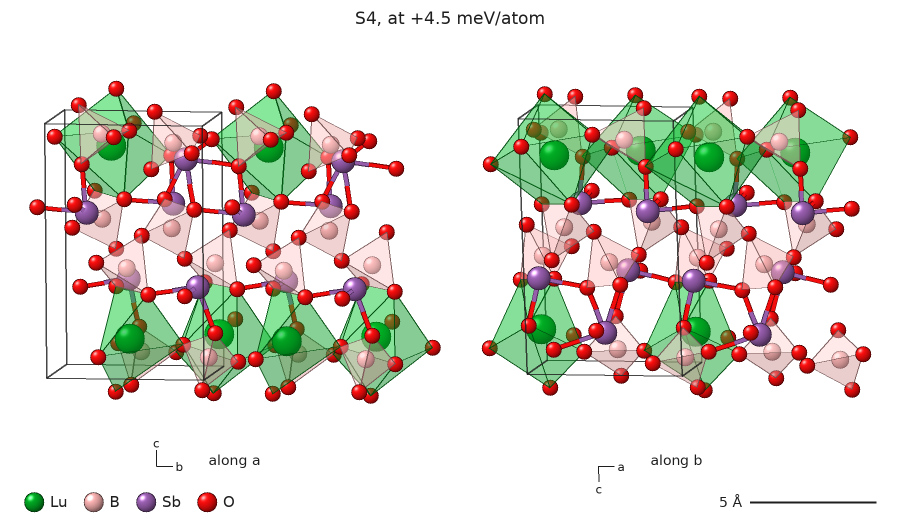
S4, at +4.5 meV/atom, seen along a (left) and along b (right), with its conventional cell outlined. Polyhedra are drawn round Lu and B.

S5, with 40 atoms in the cell that was calculated:
P1; a 6.477, b 6.535, c 10.163, α 90.6, β 90.7, γ 99.5
Lu 0.053 0.696 0.346
Lu 0.525 0.133 0.360
Lu 0.334 0.853 0.641
B 0.584 0.190 0.082
B 0.351 0.939 0.924
B 0.032 0.170 0.424
B 0.342 0.342 0.572
B 0.098 0.697 0.071
B 0.845 0.429 0.932
B 0.538 0.654 0.437
B 0.831 0.880 0.564
Sb 0.632 0.721 0.143
Sb 0.905 0.967 0.875
Sb 0.805 0.321 0.661
Sb 0.120 0.249 0.167
Sb 0.384 0.477 0.865
O 0.939 0.775 0.151
O 0.445 0.783 0.846
O 0.986 0.344 0.344
O 0.016 0.785 0.557
O 0.656 0.031 0.174
O 0.199 0.999 0.819
O 0.162 0.063 0.334
O 0.322 0.496 0.674
O 0.140 0.221 0.548
O 0.437 0.435 0.450
O 0.513 0.112 0.954
O 0.252 0.873 0.042
O 0.440 0.278 0.172
O 0.933 0.273 0.851
O 0.386 0.797 0.414
O 0.490 0.188 0.610
O 0.195 0.565 0.163
O 0.690 0.484 0.827
O 0.688 0.662 0.330
O 0.814 0.004 0.689
O 0.640 0.731 0.561
O 0.827 0.042 0.458
O 0.013 0.601 0.948
O 0.758 0.362 0.056
Lu has 7 O at 2.19–2.59 Å; B has 4 O at 1.41–1.55 Å; Sb has 3 or 4 O at 1.96–2.19 Å.
Volume 10.61 Å³/atom. Energy +5.4 meV/atom.
By those neighbours, the Lu polyhedra share edges with one another and form isolated groups; the B polyhedra share corners with one another and form chains; the Sb polyhedra share corners and edges with one another and form isolated groups. All the bonds between cations and anions together form a three-dimensional network.

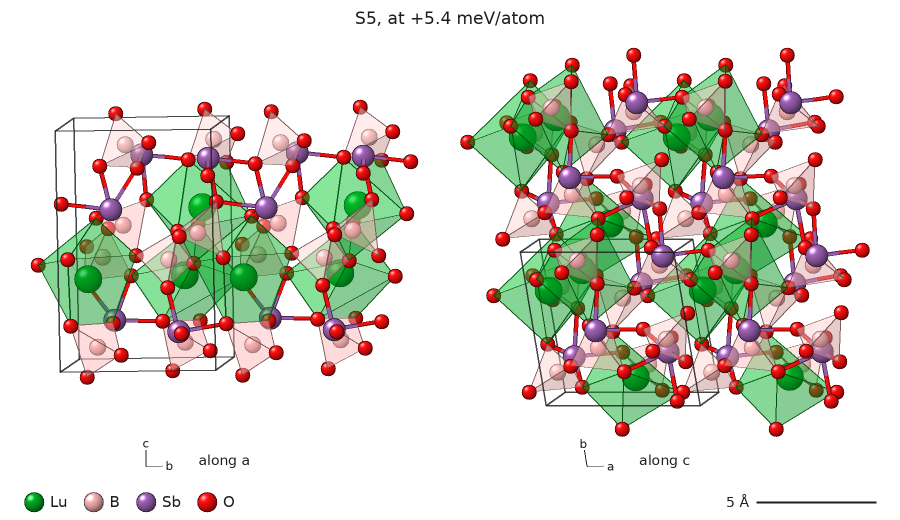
S5, at +5.4 meV/atom, seen along a (left) and along c (right), with its conventional cell outlined. Polyhedra are drawn round Lu and B.

S6, with 40 atoms in the cell that was calculated:
P1; a 6.434, b 6.484, c 10.131, α 88.3, β 87.6, γ 80.4
Lu 0.483 0.742 0.647
Lu 0.988 0.243 0.646
Lu 0.761 0.515 0.365
B 0.523 0.726 0.928
B 0.272 0.982 0.077
B 0.436 0.245 0.575
B 0.745 0.056 0.441
B 0.019 0.227 0.928
B 0.770 0.476 0.081
B 0.942 0.750 0.573
B 0.255 0.552 0.439
Sb 0.560 0.185 0.862
Sb 0.796 0.936 0.146
Sb 0.227 0.005 0.356
Sb 0.061 0.685 0.867
Sb 0.313 0.440 0.141
O 0.871 0.143 0.844
O 0.351 0.133 0.159
O 0.330 0.066 0.613
O 0.445 0.649 0.431
O 0.608 0.874 0.830
O 0.113 0.906 0.183
O 0.574 0.297 0.680
O 0.725 0.912 0.335
O 0.570 0.224 0.454
O 0.780 0.938 0.566
O 0.444 0.813 0.055
O 0.185 0.051 0.954
O 0.371 0.646 0.846
O 0.854 0.629 0.163
O 0.827 0.569 0.585
O 0.933 0.174 0.415
O 0.099 0.379 0.830
O 0.619 0.400 0.183
O 0.082 0.772 0.680
O 0.209 0.434 0.325
O 0.074 0.732 0.449
O 0.256 0.417 0.557
O 0.942 0.308 0.054
O 0.686 0.551 0.957
Lu has 7 O at 2.17–2.64 Å (uncounted ones from 2.73); B has 4 O at 1.42–1.57 Å; Sb has 3 or 4 O at 1.95–2.33 Å.
Volume 10.41 Å³/atom. Energy +6.3 meV/atom.
By those neighbours, the Lu polyhedra share corners and edges with one another and form chains; the B polyhedra share corners with one another and form chains; the Sb polyhedra share corners with one another and form isolated groups. All the bonds between cations and anions together form a three-dimensional network.

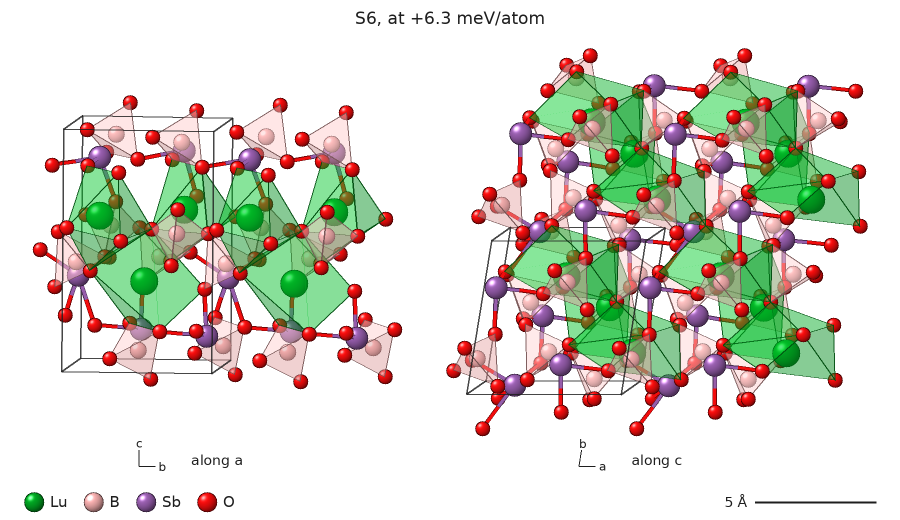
S6, at +6.3 meV/atom, seen along a (left) and along c (right), with its conventional cell outlined. Polyhedra are drawn round Lu and B.

S7, with 40 atoms in the cell that was calculated:
P1; a 6.333, b 6.357, c 11.295, α 84.7, β 89.6, γ 81.6
Lu 0.260 0.793 0.142
Lu 0.045 0.126 0.882
Lu 0.786 0.280 0.157
B 0.533 0.147 0.976
B 0.708 0.804 0.087
B 0.372 0.803 0.590
B 0.231 0.783 0.387
B 0.017 0.632 0.964
B 0.233 0.301 0.080
B 0.088 0.166 0.602
B 0.919 0.129 0.404
Sb 0.474 0.689 0.855
Sb 0.612 0.098 0.675
Sb 0.710 0.809 0.345
Sb 0.990 0.624 0.692
Sb 0.304 0.306 0.346
O 0.201 0.769 0.941
O 0.617 0.619 0.137
O 0.266 0.025 0.583
O 0.701 0.122 0.363
O 0.446 0.003 0.817
O 0.811 0.901 0.182
O 0.296 0.682 0.705
O 0.331 0.686 0.496
O 0.193 0.620 0.309
O 0.018 0.905 0.407
O 0.515 0.957 0.044
O 0.839 0.785 0.983
O 0.725 0.219 0.962
O 0.106 0.126 0.086
O 0.088 0.282 0.698
O 0.370 0.920 0.313
O 0.996 0.510 0.863
O 0.390 0.299 0.176
O 0.887 0.947 0.750
O 0.006 0.267 0.311
O 0.925 0.213 0.520
O 0.595 0.822 0.610
O 0.076 0.500 0.076
O 0.347 0.295 0.964
Lu has 7 or 8 O at 2.16–2.66 Å; B has 3 or 4 O at 1.36–1.56 Å; Sb has 3 or 4 O at 1.98–2.26 Å.
Volume 11.20 Å³/atom. Energy +6.8 meV/atom.
By those neighbours, the Lu polyhedra share corners and edges with one another and form sheets; the B polyhedra share corners with one another and form isolated groups and chains; the Sb polyhedra share corners with one another and form isolated groups and chains. All the bonds between cations and anions together form a three-dimensional network.

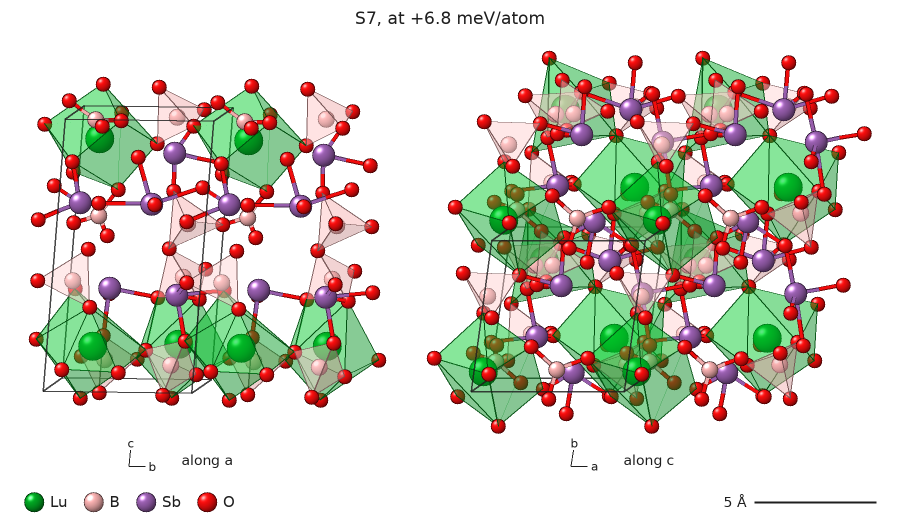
S7, at +6.8 meV/atom, seen along a (left) and along c (right), with its conventional cell outlined. Polyhedra are drawn round Lu and B where four to nine neighbours enclose it.

S8, with 40 atoms in the cell that was calculated:
P1; a 6.339, b 6.392, c 11.110, α 94.4, β 98.5, γ 100.4
Lu 0.166 0.978 0.873
Lu 0.051 0.712 0.135
Lu 0.689 0.530 0.856
B 0.520 0.745 0.064
B 0.653 0.035 0.934
B 0.595 0.225 0.408
B 0.060 0.857 0.603
B 0.018 0.199 0.069
B 0.190 0.499 0.943
B 0.147 0.867 0.392
B 0.736 0.531 0.595
Sb 0.515 0.203 0.158
Sb 0.590 0.758 0.343
Sb 0.659 0.981 0.682
Sb 0.080 0.273 0.348
Sb 0.171 0.464 0.668
O 0.142 0.026 0.081
O 0.550 0.185 0.867
O 0.644 0.020 0.450
O 0.603 0.650 0.664
O 0.535 0.890 0.184
O 0.775 0.919 0.856
O 0.384 0.183 0.320
O 0.208 0.780 0.699
O 0.593 0.380 0.503
O 0.184 0.945 0.510
O 0.473 0.882 0.967
O 0.786 0.127 0.051
O 0.710 0.654 0.058
O 0.038 0.647 0.926
O 0.250 0.722 0.337
O 0.982 0.022 0.675
O 0.069 0.357 0.180
O 0.312 0.482 0.840
O 0.988 0.934 0.308
O 0.859 0.427 0.695
O 0.892 0.678 0.540
O 0.747 0.287 0.316
O 0.075 0.286 0.955
O 0.329 0.584 0.061
Lu has 7 or 8 O at 2.14–2.56 Å; B has 3 or 4 O at 1.34–1.55 Å; Sb has 3 to 5 O at 1.92–2.43 Å.
Volume 10.88 Å³/atom. Energy +7.3 meV/atom.
By those neighbours, the Lu polyhedra share corners and edges with one another and form chains; the B polyhedra share corners with one another and form isolated groups and chains; the Sb polyhedra share corners with one another and form isolated groups and chains. All the bonds between cations and anions together form a three-dimensional network.

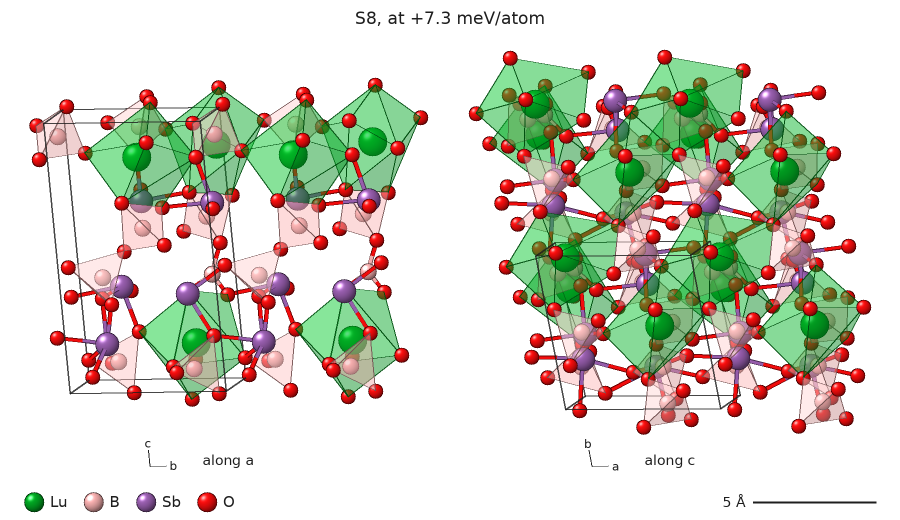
S8, at +7.3 meV/atom, seen along a (left) and along c (right), with its conventional cell outlined. Polyhedra are drawn round Lu and B where four to nine neighbours enclose it.

S9, with 40 atoms in the cell that was calculated:
P1; a 6.340, b 6.517, c 11.153, α 85.8, β 89.1, γ 83.8
Lu 0.186 0.842 0.146
Lu 0.035 0.165 0.877
Lu 0.759 0.252 0.165
B 0.532 0.166 0.919
B 0.711 0.756 0.100
B 0.373 0.815 0.591
B 0.223 0.781 0.387
B 0.033 0.653 0.954
B 0.240 0.321 0.071
B 0.069 0.127 0.622
B 0.919 0.112 0.404
Sb 0.482 0.732 0.891
Sb 0.635 0.125 0.635
Sb 0.690 0.796 0.348
Sb 0.041 0.601 0.678
Sb 0.294 0.323 0.341
O 0.169 0.832 0.925
O 0.696 0.569 0.170
O 0.259 0.021 0.583
O 0.699 0.106 0.366
O 0.518 0.026 0.827
O 0.804 0.897 0.181
O 0.320 0.696 0.705
O 0.318 0.689 0.496
O 0.179 0.618 0.305
O 0.013 0.897 0.404
O 0.496 0.849 0.057
O 0.832 0.753 0.988
O 0.718 0.215 0.958
O 0.076 0.176 0.079
O 0.127 0.298 0.690
O 0.365 0.910 0.312
O 0.013 0.526 0.855
O 0.389 0.285 0.170
O 0.923 0.019 0.713
O 0.010 0.247 0.312
O 0.917 0.194 0.523
O 0.601 0.849 0.590
O 0.150 0.539 0.057
O 0.341 0.265 0.951
Lu has 7 O at 2.07–2.48 Å; B has 3 or 4 O at 1.34–1.54 Å; Sb has 3 or 4 O at 1.94–2.37 Å.
Volume 11.42 Å³/atom. Energy +7.4 meV/atom.
By those neighbours, the Lu polyhedra share edges with one another and form isolated groups; the B polyhedra share corners with one another and form isolated groups; the Sb polyhedra share corners with one another and form isolated groups. All the bonds between cations and anions together form a three-dimensional network.

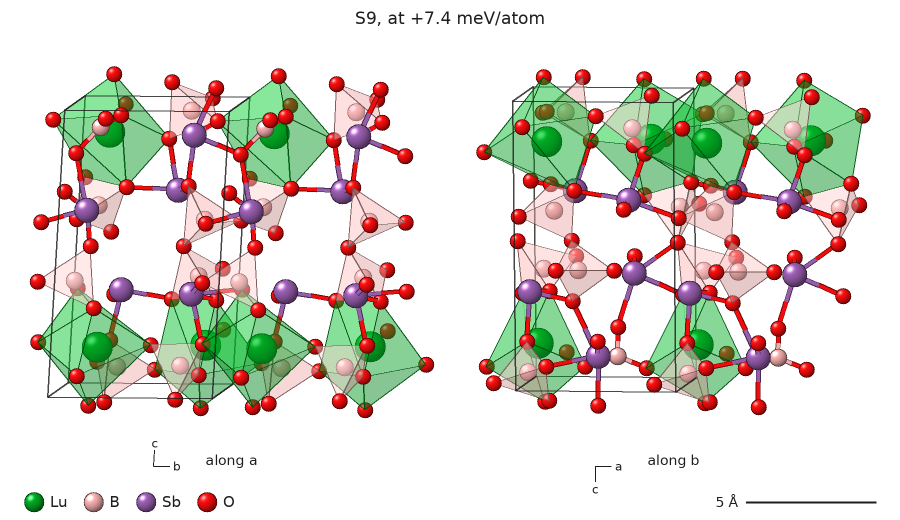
S9, at +7.4 meV/atom, seen along a (left) and along b (right), with its conventional cell outlined. Polyhedra are drawn round Lu and B where four to nine neighbours enclose it.

S10, with 40 atoms in the cell that was calculated:
P1; a 6.445, b 6.519, c 10.678, α 92.0, β 92.5, γ 99.3
Lu 0.032 0.812 0.116
Lu 0.314 0.982 0.857
Lu 0.433 0.277 0.147
B 0.241 0.484 0.940
B 0.955 0.299 0.076
B 0.802 0.455 0.591
B 0.053 0.840 0.379
B 0.812 0.979 0.930
B 0.499 0.784 0.059
B 0.256 0.013 0.582
B 0.497 0.281 0.422
Sb 0.794 0.495 0.839
Sb 0.259 0.422 0.660
Sb 0.894 0.222 0.322
Sb 0.711 0.952 0.642
Sb 0.480 0.704 0.345
O 0.001 0.886 0.914
O 0.794 0.353 0.163
O 0.015 0.447 0.557
O 0.372 0.400 0.339
O 0.104 0.487 0.820
O 0.074 0.165 0.151
O 0.788 0.649 0.672
O 0.180 0.740 0.305
O 0.673 0.434 0.475
O 0.088 0.898 0.500
O 0.094 0.494 0.045
O 0.855 0.204 0.960
O 0.343 0.302 0.943
O 0.375 0.951 0.080
O 0.390 0.881 0.644
O 0.885 0.888 0.306
O 0.662 0.950 0.823
O 0.493 0.641 0.163
O 0.163 0.117 0.689
O 0.574 0.132 0.332
O 0.368 0.187 0.517
O 0.729 0.296 0.688
O 0.719 0.865 0.040
O 0.391 0.676 0.943
Lu has 7 O at 2.14–2.44 Å; B has 3 or 4 O at 1.33–1.52 Å; Sb has 3 or 4 O at 1.91–2.41 Å (uncounted ones from 2.33).
Volume 11.05 Å³/atom. Energy +7.8 meV/atom.
By those neighbours, the Lu polyhedra share edges with one another and form isolated groups; the B polyhedra share corners with one another and form isolated groups and chains; the Sb polyhedra share corners with one another and form isolated groups and chains. All the bonds between cations and anions together form a three-dimensional network.

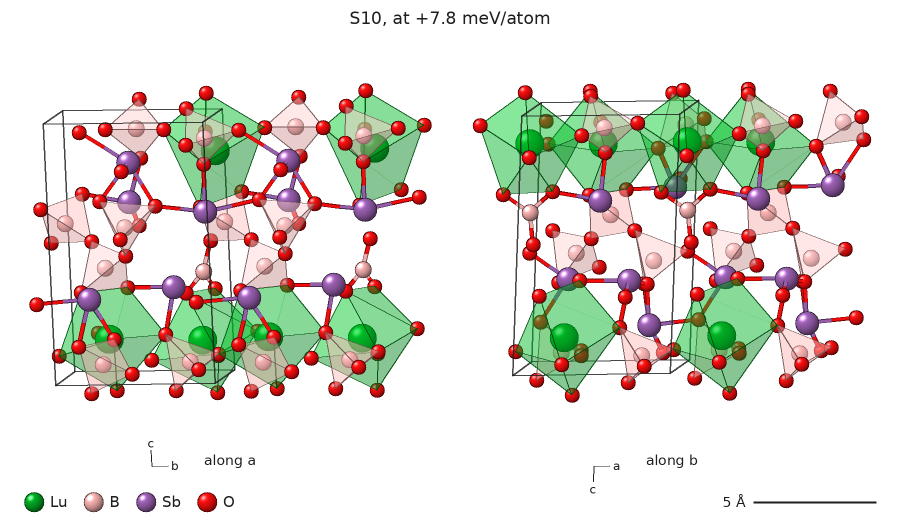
S10, at +7.8 meV/atom, seen along a (left) and along b (right), with its conventional cell outlined. Polyhedra are drawn round Lu and B where four to nine neighbours enclose it.

S11, with 40 atoms in the cell that was calculated:
P1; a 8.112, b 8.114, c 8.227, α 72.1, β 72.5, γ 72.0
Lu 0.082 0.514 0.059
Lu 0.081 0.030 0.540
Lu 0.015 0.539 0.578
B 0.271 0.783 0.286
B 0.277 0.305 0.297
B 0.821 0.805 0.300
B 0.813 0.307 0.294
B 0.819 0.807 0.788
B 0.269 0.785 0.784
B 0.292 0.315 0.782
B 0.805 0.304 0.794
Sb 0.515 0.086 0.039
Sb 0.597 0.556 0.029
Sb 0.040 0.013 0.045
Sb 0.591 0.045 0.530
Sb 0.498 0.566 0.542
O 0.303 0.633 0.902
O 0.733 0.178 0.928
O 0.658 0.790 0.905
O 0.137 0.316 0.899
O 0.272 0.881 0.115
O 0.942 0.783 0.141
O 0.974 0.207 0.314
O 0.728 0.979 0.302
O 0.159 0.461 0.321
O 0.351 0.304 0.119
O 0.440 0.682 0.310
O 0.806 0.459 0.153
O 0.313 0.153 0.422
O 0.799 0.672 0.443
O 0.122 0.795 0.415
O 0.649 0.280 0.402
O 0.453 0.201 0.806
O 0.755 0.481 0.806
O 0.295 0.441 0.621
O 0.341 0.797 0.606
O 0.974 0.685 0.800
O 0.939 0.270 0.656
O 0.153 0.946 0.812
O 0.815 0.955 0.646
Lu has 7 O at 2.18–2.43 Å; B has 3 O at 1.33–1.41 Å; Sb has 3 O at 1.98–2.13 Å.
Volume 11.93 Å³/atom. Energy +8.1 meV/atom.
By those neighbours, the Lu polyhedra share corners with one another and form sheets; no two B share an anion; no two Sb share an anion. All the bonds between cations and anions together form a three-dimensional network.

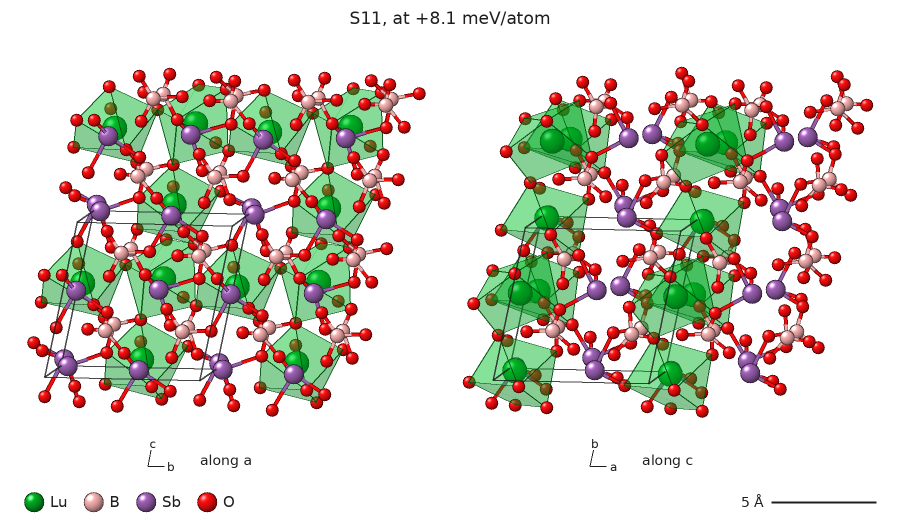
S11, at +8.1 meV/atom, seen along a (left) and along c (right), with its conventional cell outlined. Polyhedra are drawn round Lu.

S12, with 40 atoms in the cell that was calculated:
P1; a 6.355, b 6.486, c 11.209, α 97.7, β 94.3, γ 101.3
Lu 0.048 0.839 0.119
Lu 0.320 0.976 0.864
Lu 0.450 0.308 0.140
B 0.233 0.474 0.936
B 0.950 0.320 0.069
B 0.775 0.446 0.580
B 0.141 0.959 0.388
B 0.812 0.961 0.933
B 0.503 0.795 0.054
B 0.179 0.897 0.604
B 0.476 0.299 0.396
Sb 0.774 0.465 0.840
Sb 0.209 0.358 0.652
Sb 0.931 0.296 0.309
Sb 0.667 0.929 0.661
Sb 0.517 0.764 0.331
O 0.010 0.888 0.921
O 0.807 0.401 0.153
O 0.919 0.312 0.562
O 0.392 0.447 0.322
O 0.085 0.430 0.814
O 0.077 0.204 0.143
O 0.808 0.599 0.681
O 0.230 0.821 0.297
O 0.606 0.438 0.499
O 0.087 0.843 0.490
O 0.087 0.507 0.032
O 0.830 0.193 0.959
O 0.339 0.301 0.947
O 0.390 0.971 0.073
O 0.334 0.803 0.657
O 0.949 0.988 0.313
O 0.653 0.884 0.828
O 0.497 0.670 0.154
O 0.126 0.056 0.687
O 0.598 0.178 0.314
O 0.295 0.159 0.441
O 0.594 0.210 0.729
O 0.728 0.864 0.038
O 0.383 0.670 0.938
Lu has 7 O at 2.11–2.45 Å; B has 3 or 4 O at 1.34–1.56 Å; Sb has 3 or 4 O at 1.93–2.41 Å (uncounted ones from 2.51).
Volume 11.16 Å³/atom. Energy +8.2 meV/atom.
By those neighbours, the Lu polyhedra share edges with one another and form isolated groups; the B polyhedra share corners with one another and form isolated groups and chains; the Sb polyhedra share corners with one another and form isolated groups. All the bonds between cations and anions together form a three-dimensional network.

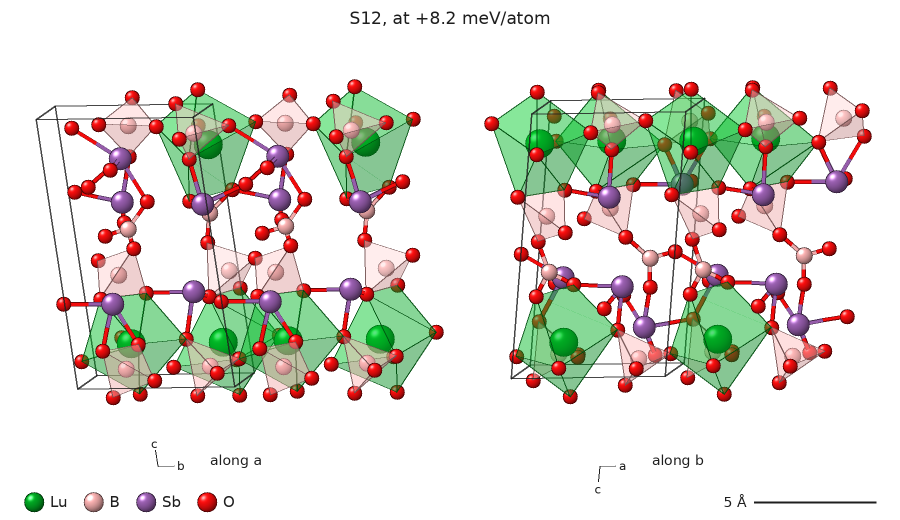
S12, at +8.2 meV/atom, seen along a (left) and along b (right), with its conventional cell outlined. Polyhedra are drawn round Lu and B where four to nine neighbours enclose it.

S13, with 40 atoms in the cell that was calculated:
P1; a 6.382, b 6.399, c 11.116, α 94.4, β 97.6, γ 100.0
Lu 0.158 0.968 0.871
Lu 0.047 0.710 0.132
Lu 0.694 0.548 0.856
B 0.522 0.755 0.061
B 0.671 0.035 0.928
B 0.582 0.238 0.397
B 0.037 0.856 0.607
B 0.021 0.199 0.065
B 0.198 0.499 0.940
B 0.133 0.861 0.388
B 0.702 0.521 0.596
Sb 0.508 0.206 0.150
Sb 0.585 0.770 0.343
Sb 0.692 0.070 0.684
Sb 0.067 0.272 0.341
Sb 0.233 0.483 0.662
O 0.138 0.021 0.079
O 0.591 0.191 0.851
O 0.635 0.039 0.440
O 0.549 0.605 0.671
O 0.536 0.900 0.180
O 0.790 0.916 0.852
O 0.376 0.194 0.311
O 0.180 0.771 0.699
O 0.573 0.392 0.492
O 0.160 0.919 0.508
O 0.481 0.894 0.961
O 0.791 0.134 0.044
O 0.709 0.662 0.056
O 0.039 0.638 0.923
O 0.246 0.726 0.331
O 0.003 0.049 0.679
O 0.067 0.357 0.174
O 0.325 0.487 0.840
O 0.982 0.936 0.305
O 0.820 0.398 0.685
O 0.844 0.701 0.556
O 0.738 0.301 0.305
O 0.096 0.284 0.954
O 0.331 0.596 0.058
Lu has 7 O at 2.13–2.44 Å; B has 3 or 4 O at 1.33–1.54 Å; Sb has 3 to 5 O at 1.92–2.44 Å.
Volume 11.02 Å³/atom. Energy +8.2 meV/atom.
By those neighbours, the Lu polyhedra share edges with one another and form isolated groups; the B polyhedra share corners with one another and form isolated groups and chains; the Sb polyhedra share corners with one another and form isolated groups and chains. All the bonds between cations and anions together form a three-dimensional network.

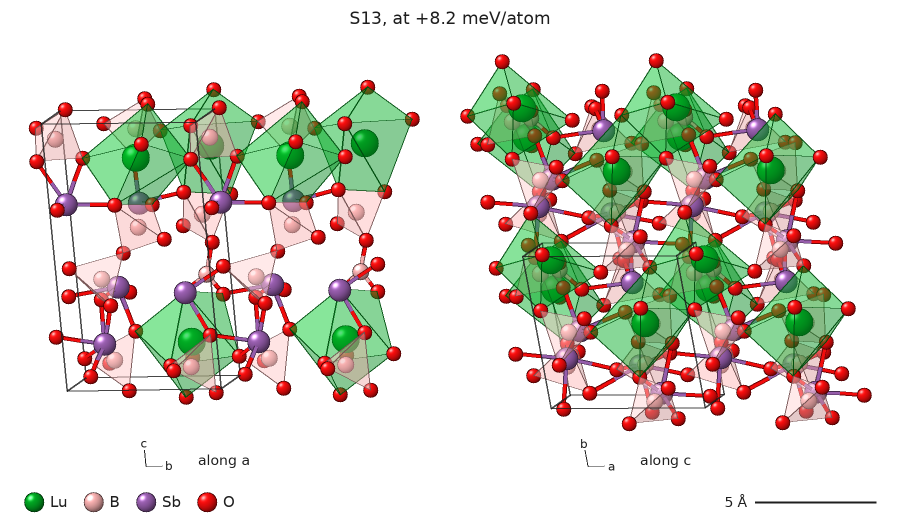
S13, at +8.2 meV/atom, seen along a (left) and along c (right), with its conventional cell outlined. Polyhedra are drawn round Lu and B where four to nine neighbours enclose it.

S14, with 40 atoms in the cell that was calculated:
P1; a 6.295, b 6.338, c 11.247, α 95.9, β 100.5, γ 99.5
Lu 0.233 0.294 0.152
Lu 0.845 0.020 0.874
Lu 0.744 0.797 0.138
B 0.844 0.510 0.951
B 0.195 0.734 0.081
B 0.210 0.381 0.625
B 0.219 0.273 0.405
B 0.344 0.986 0.950
B 0.688 0.222 0.076
B 0.865 0.024 0.617
B 0.875 0.921 0.393
Sb 0.355 0.453 0.882
Sb 0.796 0.426 0.679
Sb 0.365 0.907 0.339
Sb 0.286 0.899 0.671
Sb 0.800 0.409 0.352
O 0.227 0.179 0.947
O 0.179 0.911 0.176
O 0.981 0.246 0.599
O 0.879 0.718 0.319
O 0.935 0.405 0.851
O 0.001 0.557 0.068
O 0.352 0.289 0.718
O 0.295 0.405 0.519
O 0.400 0.228 0.344
O 0.107 0.048 0.412
O 0.387 0.638 0.125
O 0.179 0.812 0.963
O 0.745 0.694 0.926
O 0.885 0.129 0.079
O 0.692 0.093 0.676
O 0.087 0.373 0.312
O 0.444 0.946 0.842
O 0.661 0.373 0.177
O 0.002 0.939 0.716
O 0.717 0.020 0.309
O 0.807 0.884 0.506
O 0.159 0.580 0.686
O 0.515 0.032 0.059
O 0.658 0.334 0.963
Lu has 7 or 8 O at 2.20–2.62 Å (uncounted ones from 2.66); B has 4 O at 1.40–1.53 Å; Sb has 3 or 4 O at 1.97–2.32 Å (uncounted ones from 2.41).
Volume 10.78 Å³/atom. Energy +8.4 meV/atom.
By those neighbours, the Lu polyhedra share corners and edges with one another and form sheets; the B polyhedra share corners with one another and form isolated groups and chains; the Sb polyhedra share corners with one another and form isolated groups. All the bonds between cations and anions together form a three-dimensional network.

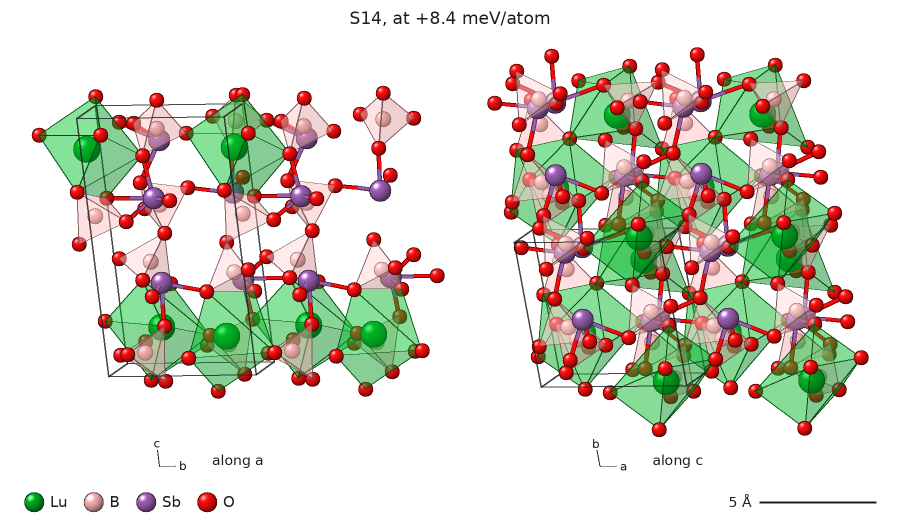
S14, at +8.4 meV/atom, seen along a (left) and along c (right), with its conventional cell outlined. Polyhedra are drawn round Lu and B.

S15, with 40 atoms in the cell that was calculated:
P1; a 6.410, b 6.494, c 10.155, α 90.7, β 90.0, γ 98.3
Lu 0.233 0.975 0.858
Lu 0.981 0.720 0.136
Lu 0.726 0.467 0.861
B 0.486 0.711 0.063
B 0.740 0.953 0.930
B 0.498 0.285 0.428
B 0.249 0.039 0.577
B 0.990 0.203 0.070
B 0.232 0.458 0.927
B 0.002 0.787 0.424
B 0.750 0.539 0.578
Sb 0.477 0.186 0.154
Sb 0.547 0.819 0.369
Sb 0.794 0.081 0.639
Sb 0.040 0.334 0.366
Sb 0.294 0.581 0.638
O 0.160 0.063 0.089
O 0.718 0.105 0.825
O 0.594 0.129 0.349
O 0.600 0.608 0.679
O 0.460 0.852 0.183
O 0.898 0.815 0.902
O 0.346 0.341 0.324
O 0.349 0.890 0.655
O 0.409 0.215 0.551
O 0.159 0.964 0.452
O 0.522 0.849 0.949
O 0.797 0.061 0.056
O 0.658 0.592 0.079
O 0.203 0.605 0.820
O 0.101 0.638 0.343
O 0.098 0.104 0.678
O 0.968 0.346 0.180
O 0.277 0.592 0.047
O 0.848 0.848 0.322
O 0.846 0.389 0.656
O 0.910 0.713 0.547
O 0.657 0.462 0.453
O 0.389 0.325 0.894
O 0.023 0.334 0.952
Lu has 7 O at 2.19–2.54 Å; B has 4 O at 1.42–1.54 Å; Sb has 3 or 5 O at 1.95–2.51 Å.
Volume 10.46 Å³/atom. Energy +8.5 meV/atom.
By those neighbours, the Lu polyhedra share corners and edges with one another and form chains; the B polyhedra share corners with one another and form chains; the Sb polyhedra share corners and edges with one another and form isolated groups. All the bonds between cations and anions together form a three-dimensional network.

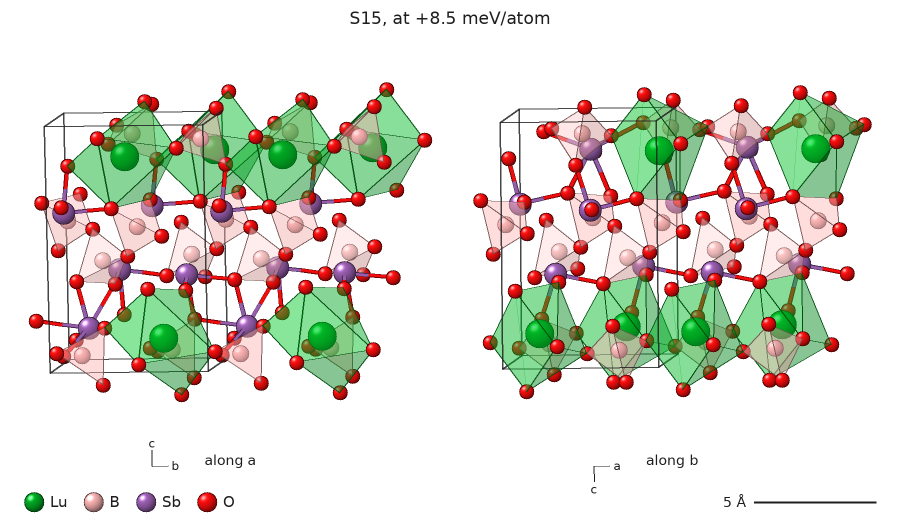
S15, at +8.5 meV/atom, seen along a (left) and along b (right), with its conventional cell outlined. Polyhedra are drawn round Lu and B.

S16, with 40 atoms in the cell that was calculated:
P1; a 6.208, b 6.475, c 11.450, α 99.3, β 102.9, γ 98.2
Lu 0.758 0.816 0.131
Lu 0.332 0.486 0.891
Lu 0.267 0.286 0.161
B 0.337 0.983 0.948
B 0.690 0.225 0.081
B 0.207 0.385 0.633
B 0.240 0.284 0.411
B 0.806 0.495 0.956
B 0.198 0.731 0.077
B 0.869 0.048 0.602
B 0.904 0.934 0.386
Sb 0.871 0.048 0.873
Sb 0.685 0.395 0.674
Sb 0.407 0.927 0.346
Sb 0.264 0.872 0.670
Sb 0.842 0.454 0.358
O 0.683 0.659 0.926
O 0.661 0.365 0.189
O 0.981 0.262 0.601
O 0.914 0.731 0.308
O 0.420 0.953 0.841
O 0.514 0.036 0.059
O 0.379 0.298 0.718
O 0.296 0.421 0.530
O 0.436 0.242 0.363
O 0.130 0.065 0.409
O 0.897 0.138 0.086
O 0.643 0.332 0.979
O 0.206 0.170 0.952
O 0.387 0.618 0.103
O 0.653 0.086 0.625
O 0.117 0.383 0.316
O 0.891 0.378 0.850
O 0.212 0.918 0.175
O 0.991 0.970 0.710
O 0.727 0.019 0.307
O 0.848 0.891 0.496
O 0.193 0.585 0.711
O 0.990 0.578 0.067
O 0.184 0.792 0.955
Lu has 7 or 8 O at 2.22–2.64 Å (uncounted ones from 2.69); B has 4 O at 1.42–1.56 Å; Sb has 3 or 4 O at 1.93–2.38 Å (uncounted ones from 2.40).
Volume 10.88 Å³/atom. Energy +8.6 meV/atom.
By those neighbours, the Lu polyhedra share corners and edges with one another and form chains; the B polyhedra share corners with one another and form isolated groups and chains; the Sb polyhedra share corners with one another and form isolated groups. All the bonds between cations and anions together form a three-dimensional network.

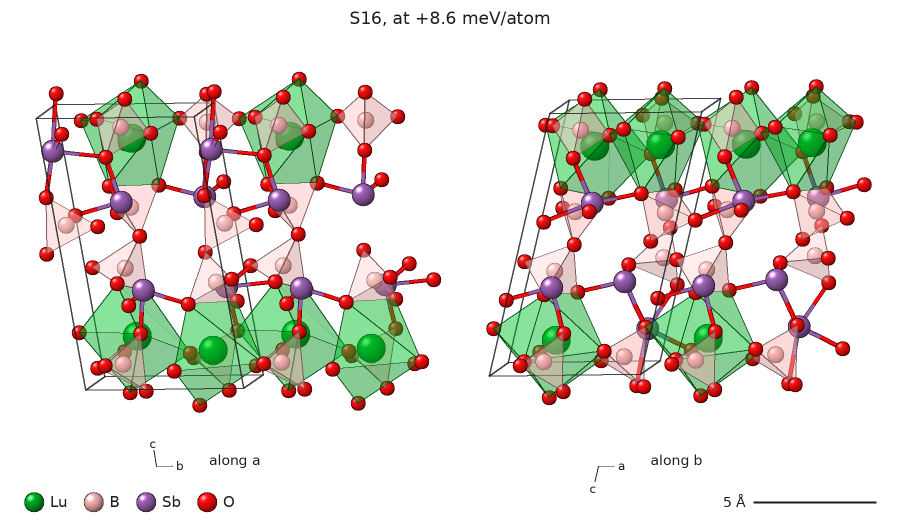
S16, at +8.6 meV/atom, seen along a (left) and along b (right), with its conventional cell outlined. Polyhedra are drawn round Lu and B.

S17, with 40 atoms in the cell that was calculated:
P1; a 6.347, b 6.470, c 11.237, α 95.2, β 97.5, γ 100.9
Lu 0.158 0.936 0.872
Lu 0.039 0.684 0.132
Lu 0.684 0.510 0.853
B 0.517 0.730 0.061
B 0.653 0.010 0.930
B 0.576 0.210 0.396
B 0.036 0.813 0.606
B 0.015 0.173 0.066
B 0.192 0.471 0.946
B 0.131 0.834 0.391
B 0.663 0.528 0.575
Sb 0.504 0.185 0.152
Sb 0.580 0.754 0.336
Sb 0.690 0.028 0.693
Sb 0.067 0.249 0.343
Sb 0.162 0.414 0.677
O 0.123 0.993 0.081
O 0.548 0.148 0.853
O 0.629 0.017 0.438
O 0.570 0.579 0.673
O 0.539 0.882 0.179
O 0.782 0.900 0.854
O 0.368 0.166 0.310
O 0.153 0.717 0.700
O 0.561 0.356 0.495
O 0.168 0.872 0.511
O 0.472 0.862 0.965
O 0.780 0.121 0.041
O 0.702 0.637 0.055
O 0.032 0.609 0.930
O 0.240 0.708 0.325
O 0.000 0.999 0.677
O 0.062 0.329 0.177
O 0.316 0.462 0.845
O 0.975 0.913 0.314
O 0.862 0.333 0.729
O 0.841 0.660 0.542
O 0.733 0.280 0.308
O 0.100 0.255 0.960
O 0.326 0.572 0.063
Lu has 7 or 8 O at 2.12–2.64 Å; B has 3 or 4 O at 1.33–1.55 Å; Sb has 3 or 4 O at 1.91–2.35 Å.
Volume 11.15 Å³/atom. Energy +8.9 meV/atom.

S18, with 40 atoms in the cell that was calculated:
P1; a 6.319, b 6.340, c 11.262, α 92.1, β 96.1, γ 98.7
Lu 0.217 0.269 0.155
Lu 0.859 0.045 0.890
Lu 0.741 0.790 0.159
B 0.874 0.530 0.963
B 0.208 0.720 0.093
B 0.190 0.375 0.607
B 0.219 0.243 0.403
B 0.366 0.015 0.967
B 0.702 0.242 0.084
B 0.822 0.085 0.606
B 0.868 0.917 0.408
Sb 0.318 0.474 0.875
Sb 0.888 0.616 0.692
Sb 0.253 0.823 0.346
Sb 0.360 0.987 0.693
Sb 0.759 0.341 0.353
O 0.222 0.197 0.950
O 0.394 0.634 0.146
O 0.962 0.267 0.589
O 0.901 0.715 0.353
O 0.983 0.472 0.846
O 0.129 0.864 0.181
O 0.302 0.290 0.719
O 0.312 0.355 0.512
O 0.373 0.168 0.328
O 0.096 0.028 0.432
O 0.045 0.527 0.061
O 0.227 0.825 0.983
O 0.787 0.724 0.959
O 0.878 0.116 0.092
O 0.706 0.092 0.702
O 0.078 0.354 0.323
O 0.481 0.991 0.864
O 0.703 0.400 0.182
O 0.041 0.900 0.756
O 0.743 0.017 0.318
O 0.778 0.914 0.524
O 0.173 0.593 0.645
O 0.502 0.084 0.079
O 0.707 0.346 0.968
Lu has 7 or 8 O at 2.21–2.69 Å (uncounted ones from 2.78); B has 3 or 4 O at 1.37–1.60 Å; Sb has 3 or 4 O at 1.95–2.24 Å.
Volume 11.07 Å³/atom. Energy +9.0 meV/atom.

S19, with 40 atoms in the cell that was calculated:
P1; a 6.268, b 6.313, c 11.207, α 98.4, β 94.9, γ 99.1
Lu 0.732 0.778 0.856
Lu 0.981 0.157 0.127
Lu 0.220 0.263 0.860
B 0.498 0.152 0.051
B 0.286 0.809 0.924
B 0.622 0.790 0.388
B 0.738 0.776 0.603
B 0.015 0.655 0.053
B 0.784 0.313 0.930
B 0.974 0.137 0.385
B 0.088 0.128 0.605
Sb 0.543 0.680 0.133
Sb 0.557 0.188 0.326
Sb 0.156 0.728 0.666
Sb 0.074 0.693 0.331
Sb 0.650 0.228 0.656
O 0.828 0.783 0.062
O 0.377 0.619 0.877
O 0.750 0.021 0.413
O 0.285 0.089 0.673
O 0.586 0.043 0.156
O 0.117 0.855 0.834
O 0.725 0.665 0.292
O 0.602 0.694 0.492
O 0.812 0.615 0.671
O 0.959 0.893 0.577
O 0.472 0.991 0.941
O 0.200 0.810 0.040
O 0.306 0.242 0.068
O 0.892 0.125 0.923
O 0.893 0.300 0.320
O 0.645 0.919 0.691
O 0.056 0.551 0.161
O 0.624 0.329 0.829
O 0.060 0.995 0.290
O 0.984 0.260 0.694
O 0.115 0.208 0.493
O 0.423 0.835 0.322
O 0.961 0.499 0.941
O 0.681 0.326 0.045
Lu has 8 or 9 O at 2.20–2.71 Å (uncounted ones from 2.78); B has 4 O at 1.40–1.56 Å; Sb has 4 O at 1.97–2.43 Å (uncounted ones from 2.47).
Volume 10.77 Å³/atom. Energy +9.0 meV/atom.

S20, with 40 atoms in the cell that was calculated:
P1; a 6.387, b 6.439, c 11.216, α 96.0, β 98.0, γ 99.3
Lu 0.171 0.247 0.133
Lu 0.800 0.003 0.875
Lu 0.761 0.781 0.145
B 0.878 0.515 0.944
B 0.217 0.731 0.076
B 0.201 0.416 0.604
B 0.193 0.254 0.394
B 0.318 0.015 0.939
B 0.676 0.250 0.062
B 0.818 0.963 0.620
B 0.859 0.930 0.393
Sb 0.289 0.457 0.850
Sb 0.760 0.433 0.669
Sb 0.369 0.884 0.315
Sb 0.268 0.928 0.661
Sb 0.780 0.415 0.340
O 0.134 0.126 0.923
O 0.408 0.691 0.155
O 0.973 0.430 0.566
O 0.885 0.725 0.330
O 0.969 0.475 0.825
O 0.133 0.886 0.155
O 0.214 0.250 0.691
O 0.307 0.387 0.504
O 0.351 0.193 0.314
O 0.065 0.064 0.425
O 0.063 0.527 0.043
O 0.263 0.797 0.962
O 0.783 0.702 0.946
O 0.822 0.096 0.078
O 0.952 0.863 0.697
O 0.064 0.365 0.309
O 0.425 0.001 0.830
O 0.714 0.425 0.159
O 0.727 0.113 0.685
O 0.697 0.005 0.304
O 0.758 0.902 0.502
O 0.301 0.611 0.697
O 0.453 0.146 0.048
O 0.722 0.326 0.944
Lu has 7 O at 2.13–2.49 Å; B has 3 or 4 O at 1.32–1.54 Å; Sb has 3 or 4 O at 1.91–2.45 Å (uncounted ones from 2.47).
Volume 11.17 Å³/atom. Energy +9.1 meV/atom.

S21, with 40 atoms in the cell that was calculated:
P1; a 6.495, b 6.565, c 10.149, α 90.9, β 90.7, γ 100.0
Lu 0.762 0.073 0.861
Lu 0.080 0.267 0.143
Lu 0.263 0.568 0.857
B 0.575 0.259 0.069
B 0.246 0.068 0.933
B 0.467 0.718 0.426
B 0.723 0.978 0.575
B 0.063 0.748 0.074
B 0.737 0.581 0.922
B 0.975 0.221 0.424
B 0.217 0.476 0.578
Sb 0.545 0.749 0.148
Sb 0.434 0.170 0.369
Sb 0.177 0.934 0.638
Sb 0.927 0.669 0.369
Sb 0.671 0.429 0.635
O 0.924 0.732 0.184
O 0.235 0.915 0.826
O 0.387 0.866 0.337
O 0.371 0.412 0.675
O 0.436 0.242 0.183
O 0.124 0.236 0.911
O 0.611 0.628 0.330
O 0.627 0.125 0.657
O 0.564 0.798 0.547
O 0.801 0.056 0.448
O 0.466 0.143 0.956
O 0.147 0.963 0.053
O 0.607 0.488 0.038
O 0.741 0.417 0.822
O 0.910 0.373 0.328
O 0.880 0.923 0.672
O 0.237 0.611 0.095
O 0.770 0.186 0.075
O 0.127 0.134 0.341
O 0.129 0.628 0.660
O 0.052 0.304 0.551
O 0.300 0.550 0.453
O 0.616 0.739 0.882
O 0.958 0.647 0.957
Lu has 7 O at 2.10–2.46 Å; B has 4 O at 1.42–1.58 Å; Sb has 3 or 5 O at 1.93–2.51 Å.
Volume 10.65 Å³/atom. Energy +9.3 meV/atom.

S22, with 40 atoms in the cell that was calculated:
P1; a 6.371, b 6.450, c 11.140, α 90.4, β 93.6, γ 101.5
Lu 0.990 0.212 0.146
Lu 0.637 0.991 0.897
Lu 0.574 0.744 0.174
B 0.745 0.516 0.967
B 0.070 0.699 0.101
B 0.079 0.407 0.601
B 0.044 0.240 0.400
B 0.168 0.027 0.965
B 0.513 0.231 0.082
B 0.652 0.954 0.639
B 0.703 0.914 0.416
Sb 0.186 0.504 0.870
Sb 0.689 0.543 0.686
Sb 0.047 0.700 0.342
Sb 0.226 0.987 0.692
Sb 0.514 0.280 0.354
O 0.964 0.087 0.953
O 0.224 0.625 0.186
O 0.939 0.544 0.592
O 0.732 0.714 0.361
O 0.859 0.522 0.842
O 0.955 0.825 0.177
O 0.125 0.318 0.708
O 0.174 0.359 0.501
O 0.194 0.178 0.316
O 0.902 0.061 0.447
O 0.922 0.505 0.056
O 0.168 0.802 0.996
O 0.643 0.691 0.981
O 0.630 0.058 0.098
O 0.561 0.107 0.692
O 0.922 0.377 0.325
O 0.290 0.071 0.859
O 0.557 0.382 0.186
O 0.781 0.862 0.720
O 0.560 0.991 0.325
O 0.589 0.867 0.530
O 0.332 0.724 0.763
O 0.282 0.161 0.067
O 0.595 0.321 0.966
Lu has 7 O at 2.11–2.49 Å; B has 3 or 4 O at 1.34–1.61 Å; Sb has 3 or 4 O at 1.93–2.23 Å.
Volume 11.19 Å³/atom. Energy +9.4 meV/atom.

S26, with 40 atoms in the cell that was calculated:
P1; a 8.120, b 8.125, c 8.220, α 71.6, β 72.4, γ 71.5
Lu 0.087 0.542 0.038
Lu 0.040 0.005 0.581
Lu 0.535 0.086 0.534
B 0.296 0.801 0.308
B 0.256 0.270 0.295
B 0.801 0.808 0.304
B 0.821 0.303 0.302
B 0.798 0.815 0.800
B 0.319 0.805 0.800
B 0.289 0.289 0.771
B 0.794 0.302 0.803
Sb 0.513 0.066 0.046
Sb 0.599 0.538 0.055
Sb 0.040 0.019 0.062
Sb 0.538 0.593 0.541
Sb 0.050 0.492 0.561
O 0.321 0.648 0.918
O 0.733 0.160 0.916
O 0.649 0.772 0.927
O 0.140 0.358 0.876
O 0.266 0.899 0.142
O 0.959 0.787 0.171
O 0.968 0.170 0.330
O 0.699 0.971 0.315
O 0.138 0.432 0.323
O 0.337 0.290 0.117
O 0.473 0.716 0.310
O 0.834 0.441 0.143
O 0.293 0.118 0.418
O 0.772 0.647 0.420
O 0.169 0.786 0.456
O 0.656 0.316 0.412
O 0.438 0.160 0.814
O 0.730 0.473 0.822
O 0.299 0.339 0.591
O 0.445 0.822 0.641
O 0.967 0.750 0.826
O 0.936 0.273 0.661
O 0.182 0.960 0.819
O 0.772 0.948 0.652
Lu has 7 O at 2.15–2.47 Å; B has 3 O at 1.33–1.43 Å; Sb has 3 O at 1.96–2.10 Å.
Volume 11.88 Å³/atom. Energy +9.7 meV/atom.
By those neighbours, the Lu polyhedra share corners with one another and form chains; no two B share an anion; no two Sb share an anion. All the bonds between cations and anions together form a three-dimensional network.

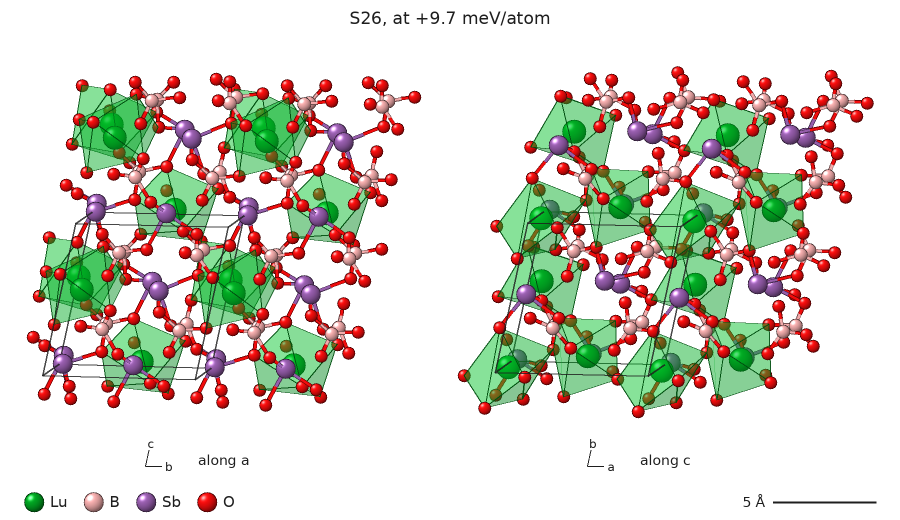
S26, at +9.7 meV/atom, seen along a (left) and along c (right), with its conventional cell outlined. Polyhedra are drawn round Lu.

S44, with 40 atoms in the cell that was calculated:
P1; a 7.938, b 8.228, c 8.334, α 72.1, β 71.9, γ 71.6
Lu 0.011 0.066 0.555
Lu 0.088 0.560 0.511
Lu 0.561 0.518 0.055
B 0.294 0.282 0.782
B 0.292 0.287 0.289
B 0.293 0.801 0.789
B 0.278 0.802 0.289
B 0.784 0.783 0.780
B 0.823 0.350 0.798
B 0.810 0.325 0.320
B 0.798 0.767 0.288
Sb 0.071 0.582 0.040
Sb 0.564 0.998 0.037
Sb 0.041 0.113 0.045
Sb 0.584 0.543 0.544
Sb 0.523 0.049 0.542
O 0.973 0.303 0.675
O 0.957 0.779 0.166
O 0.904 0.637 0.745
O 0.943 0.178 0.276
O 0.189 0.292 0.949
O 0.127 0.895 0.769
O 0.322 0.951 0.159
O 0.313 0.660 0.935
O 0.273 0.157 0.442
O 0.136 0.427 0.272
O 0.303 0.423 0.649
O 0.139 0.832 0.431
O 0.451 0.287 0.172
O 0.458 0.821 0.668
O 0.390 0.114 0.767
O 0.354 0.635 0.272
O 0.752 0.478 0.215
O 0.808 0.651 0.447
O 0.744 0.301 0.498
O 0.649 0.447 0.776
O 0.770 0.949 0.672
O 0.630 0.867 0.265
O 0.819 0.296 0.974
O 0.659 0.773 0.947
Lu has 7 O at 2.16–2.50 Å; B has 3 O at 1.33–1.43 Å; Sb has 3 or 4 O at 1.97–2.33 Å.
Volume 11.94 Å³/atom. Energy +11.1 meV/atom.
By those neighbours, the Lu polyhedra share corners with one another and form chains; no two B share an anion; no two Sb share an anion. All the bonds between cations and anions together form a three-dimensional network.

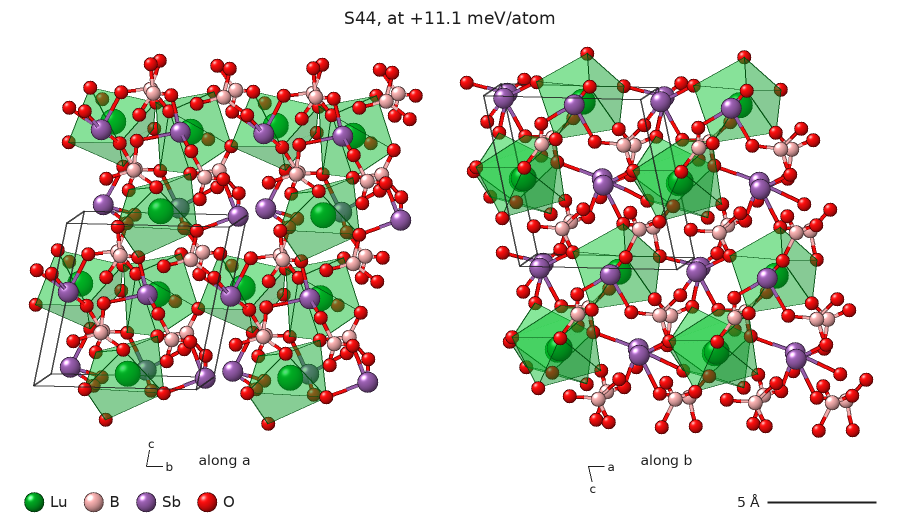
S44, at +11.1 meV/atom, seen along a (left) and along b (right), with its conventional cell outlined. Polyhedra are drawn round Lu.

S46, with 40 atoms in the cell that was calculated:
P1; a 7.982, b 8.165, c 8.208, α 73.9, β 72.8, γ 72.9
Lu 0.947 0.970 0.436
Lu 0.905 0.489 0.451
Lu 0.448 0.945 0.493
B 0.182 0.694 0.679
B 0.713 0.704 0.728
B 0.172 0.207 0.654
B 0.705 0.214 0.715
B 0.215 0.196 0.234
B 0.200 0.711 0.231
B 0.710 0.711 0.204
B 0.691 0.210 0.214
Sb 0.947 0.445 0.961
Sb 0.434 0.945 0.008
Sb 0.450 0.436 0.963
Sb 0.962 0.965 0.896
Sb 0.410 0.461 0.451
O 0.374 0.716 0.138
O 0.855 0.234 0.111
O 0.236 0.325 0.087
O 0.674 0.836 0.056
O 0.070 0.732 0.837
O 0.190 0.032 0.737
O 0.831 0.054 0.696
O 0.017 0.326 0.676
O 0.553 0.823 0.727
O 0.720 0.562 0.872
O 0.272 0.522 0.683
O 0.600 0.215 0.882
O 0.861 0.712 0.590
O 0.339 0.230 0.545
O 0.207 0.819 0.531
O 0.689 0.350 0.581
O 0.843 0.559 0.180
O 0.532 0.323 0.183
O 0.639 0.728 0.370
O 0.181 0.553 0.347
O 0.348 0.039 0.240
O 0.684 0.077 0.359
O 0.059 0.848 0.214
O 0.064 0.211 0.364
Lu has 6 or 7 O at 2.16–2.54 Å; B has 3 O at 1.33–1.41 Å; Sb has 3 O at 1.97–2.11 Å.
Volume 11.95 Å³/atom. Energy +11.4 meV/atom.
By those neighbours, the Lu polyhedra share corners with one another and form sheets; no two B share an anion; no two Sb share an anion. All the bonds between cations and anions together form a three-dimensional network.

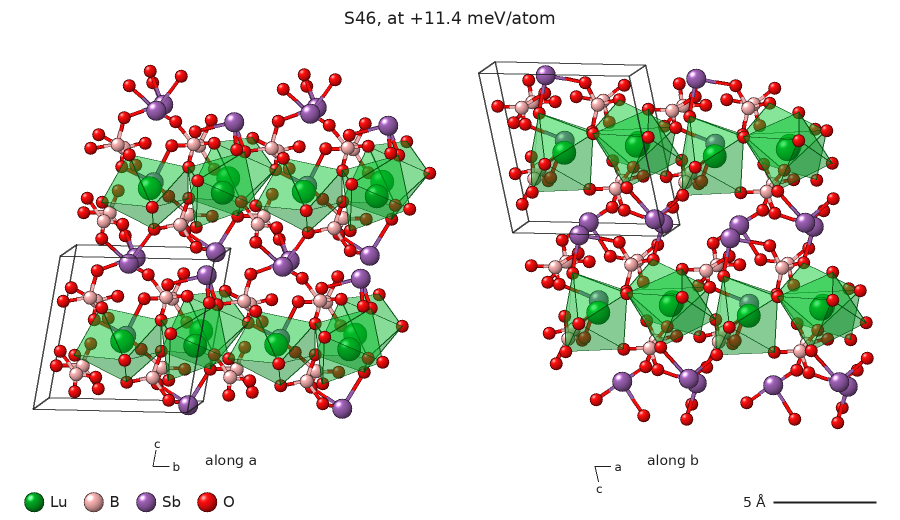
S46, at +11.4 meV/atom, seen along a (left) and along b (right), with its conventional cell outlined. Polyhedra are drawn round Lu.

S75, with 40 atoms in the cell that was calculated:
P1; a 8.049, b 8.217, c 8.295, α 68.8, β 72.4, γ 70.0
Lu 0.016 0.037 0.968
Lu 0.027 0.970 0.486
Lu 0.505 0.032 0.482
B 0.363 0.772 0.868
B 0.657 0.215 0.642
B 0.132 0.234 0.633
B 0.872 0.758 0.865
B 0.866 0.769 0.366
B 0.136 0.248 0.127
B 0.645 0.221 0.142
B 0.367 0.749 0.382
Sb 0.747 0.459 0.270
Sb 0.727 0.536 0.741
Sb 0.235 0.478 0.762
Sb 0.229 0.544 0.242
Sb 0.526 0.987 0.999
O 0.221 0.769 0.016
O 0.028 0.230 0.291
O 0.676 0.382 0.532
O 0.388 0.933 0.763
O 0.963 0.604 0.331
O 0.727 0.062 0.591
O 0.270 0.268 0.496
O 0.526 0.676 0.287
O 0.742 0.674 0.889
O 0.038 0.111 0.671
O 0.604 0.288 0.284
O 0.838 0.882 0.952
O 0.720 0.764 0.509
O 0.546 0.217 0.807
O 0.148 0.422 0.022
O 0.910 0.927 0.275
O 0.462 0.605 0.840
O 0.222 0.102 0.064
O 0.776 0.258 0.002
O 0.033 0.721 0.742
O 0.213 0.696 0.397
O 0.540 0.104 0.172
O 0.086 0.321 0.766
O 0.333 0.885 0.453
Lu has 7 O at 2.16–2.46 Å; B has 3 O at 1.33–1.42 Å; Sb has 3 or 4 O at 1.99–2.32 Å (uncounted ones from 2.41).
Volume 11.77 Å³/atom. Energy +13.7 meV/atom.
By those neighbours, the Lu polyhedra share corners with one another and form sheets; no two B share an anion; no two Sb share an anion. All the bonds between cations and anions together form a three-dimensional network.

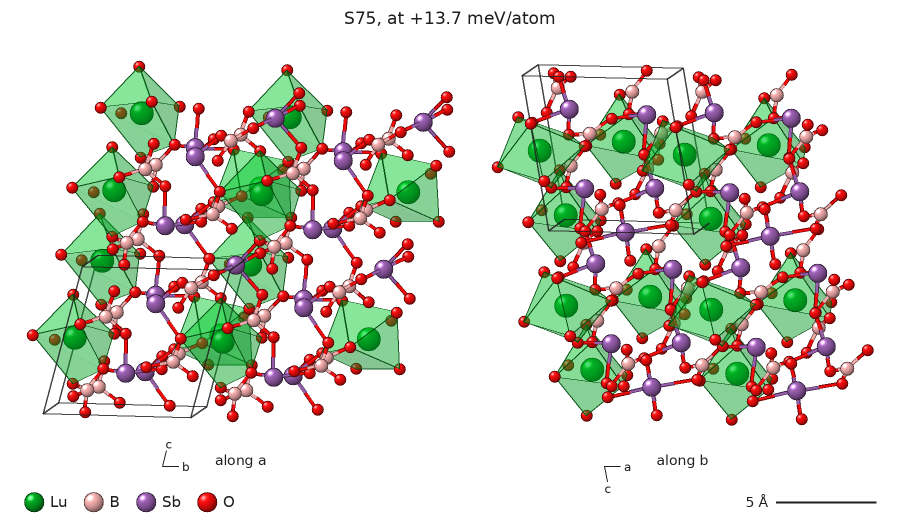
S75, at +13.7 meV/atom, seen along a (left) and along b (right), with its conventional cell outlined. Polyhedra are drawn round Lu.

The lowest state's formation energy from the elements is -2.527 eV per atom. It lies at +72.2 meV/atom against the lowest mixture of the competing phases that were tried. At 0 K in this potential, Lu3B8Sb5O24 is unstable against decomposition into Sb2O3, LuB3O6 and LuBO3. In this potential, at 100, 200, 300, 450, 600, 750 and 900 K Lu3B8Sb5O24 is unstable, and would split into LuB3O6, LuBO3 and Sb2O3.
